# The statistical mechanics of LiSn2Pd2Cl9

The nominal charges in LiSn2Pd2Cl9 are Li +1, Sn +2, Pd +2 and Cl -1. This works out the orderings within each of its polymorphs, which polymorph is lowest at each temperature, and whether it would split into other compounds. These energies come from a learned interatomic potential, not from DFT, and are for static structures at zero pressure. Heights are in meV per atom above the lowest state that the search found. A structure is given by its space group, its conventional cell in Å and degrees, and one atom of each site, with its Wyckoff position and fractional coordinates. Wave vectors and meshes refer to the primitive cell that was calculated, which isn't always the one printed. An atom's neighbours are those within 1.2 times the distance of its nearest, with each distance scaled by the two atoms' covalent radii, and any within the sum of those radii.

## Exchanges

The energy in eV to exchange two atoms and relax, from the cheapest to the dearest exchange tried:
In S1, in a cell of 28 atoms: Li with Pd, 1.12 to 1.84; Li with Sn, 1.19 to 2.57; Pd with Sn, 1.13 to 3.45.
In S2, in a cell of 56 atoms: Li with Pd, 1.55 to 2.07; Li with Sn, 1.04 to 2.66; Pd with Sn, 0.87 to 3.17.
In S3, in a cell of 56 atoms: Li with Pd, 1.29 to 2.13; Li with Sn, 1.24 to 3.07; Pd with Sn, 1.72 to 3.39.
In S4, in a cell of 42 atoms: Li with Pd, 0.80 to 1.94; Li with Sn, 0.84 to 3.96; Pd with Sn, 0.79 to 3.25.
In S5, in a cell of 42 atoms: Li with Pd, 1.47 to 2.08; Li with Sn, 0.78 to 4.19; Pd with Sn, 0.95 to 3.04.
In S6, in a cell of 42 atoms: Li with Pd, 0.92 to 1.96; Li with Sn, 0.83 to 4.27; Pd with Sn, 1.18 to 2.99.
In S7, in a cell of 56 atoms: Li with Pd, 1.01 to 2.02; Li with Sn, 1.09 to 2.96; Pd with Sn, 1.17 to 3.46.
In S8, in a cell of 56 atoms: Li with Pd, 1.18 to 1.99; Li with Sn, 1.11 to 2.80; Pd with Sn, 1.28 to 3.86.
In S9, in a cell of 56 atoms: Li with Pd, 1.38 to 1.97; Li with Sn, 1.48 to 2.43; Pd with Sn, 1.24 to 3.43.
In S10, in a cell of 56 atoms: Li with Pd, 1.26 to 2.11; Li with Sn, 1.23 to 2.76; Pd with Sn, 1.30 to 3.25.
In S11, in a cell of 56 atoms: Li with Pd, 1.57 to 2.02; Li with Sn, 1.07 to 2.63; Pd with Sn, 1.36 to 3.21.
In S12, in a cell of 56 atoms: Li with Pd, 1.23 to 2.02; Li with Sn, 0.90 to 2.22; Pd with Sn, 1.20 to 3.01.

## Competing phases

202 phases of these elements were relaxed in the same potential. They are known or predicted structures, some with an element swapped. The lowest mixture of them with the composition LiSn2Pd2Cl9, by shares of the atoms, with formation energies in eV per atom:
0.1143 of SnPd3 (Pm-3m), -0.5874
0.1714 of PdCl2 (P21/c), -0.5221
0.3214 of Li2SnCl6 (Pnnm), -1.4880
0.3929 of SnCl4 (C2/c), -1.0131
The mixture's formation energy is -1.0329 and that of the lowest state of LiSn2Pd2Cl9 is -0.9638 eV per atom, so the crystal lies 69.1 meV/atom above the mixture at 0 K, without zero-point energy. At 0 K in this potential, LiSn2Pd2Cl9 is unstable against decomposition into SnPd3, PdCl2, Li2SnCl6 and SnCl4. A competing phase that the list lacks would raise that height.

Other phases, with the space group that each started in, its formation energy in eV per atom and its height in meV per atom above that mixture's plane:
SnCl4 (P21/c) -1.012, +1
SnPd5 (Cmme) -0.416, +4
SnCl4 (Pa-3) -1.009, +4
Sn2Pd13 (P-1) -0.343, +9
SnPd3 (Pmmn) -0.574, +14
PdCl2 (R-3) -0.508, +14
PdCl2 (R-3m) -0.508, +14
SnPd8 (I4/mmm) -0.289, +19
PdCl2 (P21/c) -0.502, +20
SnPd7 (Fm-3m) -0.315, +21
SnPd3 (P63/mmc) -0.565, +23
LiCl (Fm-3m) -2.053, +29
LiCl (P63mc) -2.048, +34
Li2PdCl4 (P4/ncc) -1.376, +37
LiCl (P63/mmc) -2.034, +47
Sn9Pd25 (P-3) -0.566, +51
LiPdCl3 (Ibam) -1.086, +60
SnPd4 (Fdd2) -0.420, +66
Sn2Pd5 (Ibam) -0.582, +78
Pd (Fm-3m) 0.000, +83
Sn2PdCl6 (P21/c) -0.881, +90
Sn3Pd7 (C2/m) -0.591, +97
Pd (P63/mmc) 0.014, +98
Pd (P63/mmc) 0.030, +113
LiSnCl3 (R3c) -1.436, +114
SnPd2 (Pnma) -0.640, +115
LiSnCl3 (R3m) -1.429, +120
LiSnCl3 (P21/c) -1.423, +126
SnPd2 (P-62m) -0.628, +127
SnCl2 (P21/c) -1.060, +134
SnCl2 (Pnma) -1.060, +134
SnCl2 (P63/m) -1.053, +141
Li2PdCl5 (Cmcm) -1.184, +145
LiSn4Pd15 (P4/mmm) -0.504, +149
LiSn2Cl5 (P1) -1.258, +158
LiPdCl4 (P-1) -0.917, +162
Li2Sn5Cl12 (C2/m) -1.219, +162
Li2PdCl6 (Pnnm) -1.091, +173
LiSn3Cl7 (C2221) -1.177, +179
LiSn3Pd12 (P4/mmm) -0.484, +186
Li2Sn3Cl8 (C2/m) -1.280, +187
LiSnPd14 (P4/mmm) -0.218, +200
PdCl3 (C2/c) -0.372, +205
Sn3Pd5 (C2/c) -0.627, +213
PdCl3 (P-1) -0.337, +240
LiSn2Pd9 (P4/mmm) -0.450, +248
Sn13Pd20 (C2) -0.616, +262
LiSn2Pd6 (P42/mnm) -0.627, +275
Sn2Pd3 (Pnma) -0.601, +289
Sn9Pd13 (P3121) -0.616, +292
LiCl2 (P-1) -1.330, +304
LiPd8 (I4/mmm) -0.111, +343
LiSnPd6 (I4/mmm) -0.409, +344
LiPd7 (Fm-3m) -0.157, +344
PdCl4 (Pbca) -0.263, +347
PdCl4 (C2/c) -0.256, +354
Li2Pd13 (P-1) -0.121, +408
LiCl3 (P21/m) -0.975, +437
LiSnPd4 (Cmmm) -0.538, +438
Li2SnPd9 (P4/mmm) -0.335, +472
LiPd5 (Cmmm) -0.162, +478
PdCl5 (P-1) -0.143, +489
SnPd (Pnma) -0.602, +490
LiSn3Pd5 (P63/mcm) -0.614, +512
Li2SnPd8 (C2/m) -0.358, +516
SnPd (Pbam) -0.566, +526
SnPd (P63/mmc) -0.565, +527
Li3Pd13 (Amm2) -0.176, +533
LiCl5 (Cm) -0.640, +548
LiSnPd3 (Cmcm) -0.603, +552
Sn8Pd7 (P2/m) -0.542, +617
Li2SnPd6 (P-3m1) -0.430, +619
LiPd3 (Cmmm) -0.279, +639
Li2SnPd5 (Pbam) -0.525, +645
Li2SnPd5 (I4/mmm) -0.505, +665
LiPd3 (Pm-3m) -0.243, +675
LiSn2Pd3 (P-3m1) -0.632, +680
LiPd3 (I4/mmm) -0.213, +705
Sn4Pd3 (C2/m) -0.521, +715
LiSnPd2 (Fm-3m) -0.706, +716
Cl2 (Cmce) 0.000, +742
Li3Pd8 (C2/m) -0.219, +774
Sn7Pd5 (C2) -0.462, +798
Li2Pd5 (C2/c) -0.231, +806
Sn3Pd2 (P63/mmc) -0.482, +811
Cl2 (P42/ncm) 0.080, +822
Li3Pd7 (C2/m) -0.260, +825
Li6SnPd12 (R-3) -0.359, +884
LiPd2 (I4/mmm) -0.254, +942
LiSn2Pd2 (P-3m1) -0.609, +948
Li2SnPd3 (Cmmm) -0.568, +964
Li2Sn2Pd3 (R3m) -0.636, +977
Li3Pd5 (R-3m) -0.357, +978
Sn2Pd (I41/acd) -0.430, +997
Sn2Pd (Fm-3m) -0.420, +1008
Li3Sn2Pd4 (P-3m1) -0.637, +1008
Li3SnPd4 (I4/mmm) -0.578, +1010
Li3Pd5 (Cmmm) -0.306, +1029
Li2Pd3 (P4/m) -0.302, +1116
Li5SnPd6 (Cmmm) -0.522, +1120
Li5Pd7 (C2/m) -0.304, +1170
Li3Pd4 (R-3) -0.341, +1173
Li3Sn2Pd3 (R3m) -0.659, +1180
Li2SnPd2 (R-3m) -0.569, +1252
LiSnPd (P63/mmc) -0.613, +1255
Sn3Pd (Cmce) -0.317, +1278
LiSn4Pd2 (R-3m) -0.416, +1296
Li2Sn5Pd3 (Cmc21) -0.459, +1300
LiPd (P-6m2) -0.404, +1349
LiPd (R-3m) -0.400, +1352
LiPd (Pm-3m) -0.393, +1359
LiSn6Pd2 (P4/mbm) -0.361, +1438
Sn4Pd (Ccce) -0.254, +1442
Li3Sn11Pd4 (Amm2) -0.404, +1468
Li3Sn2Pd2 (R-3m) -0.620, +1470
Li6SnPd5 (Immm) -0.448, +1473
Li5SnPd4 (C2/m) -0.472, +1482
LiSn2Pd (R3m) -0.441, +1485
Li3SnPd2 (C2/c) -0.548, +1541
Li3Sn3Pd2 (R3m) -0.528, +1564
Li6Pd5 (Immm) -0.333, +1571
Li5Pd4 (P-3m1) -0.327, +1611
Li4Pd3 (I4/mmm) -0.363, +1628
Li2SnPd (F-43m) -0.606, +1650
LiSn4Pd (I4/mcm) -0.321, +1663
Li7Pd5 (C2/m) -0.340, +1690
Li2Sn2Pd (I41/amd) -0.513, +1712
Li3Pd2 (C2/m) -0.350, +1737
Li4SnPd2 (P1) -0.457, +1822
Li5Pd3 (Cmmm) -0.342, +1828
Li9Sn11Pd4 (Cmmm) -0.426, +1834
Li2Pd (Immm) -0.345, +1964
Li2Pd (P-3m1) -0.345, +1964
Li2Pd (P6/mmm) -0.338, +1971
Li4Sn5Pd (P4/mmm) -0.380, +2047
Sn (Fd-3m) 0.000, +2100
Li6SnPd2 (R-3m) -0.413, +2120
Li7Pd3 (C2/m) -0.288, +2132
Sn (I41/amd) 0.037, +2136
Sn (Pm-3n) 0.063, +2162
Li5Pd2 (R-3m) -0.292, +2176
Sn (I4/mmm) 0.085, +2185
Li4SnPd (Cmcm) -0.449, +2196
Li8Pd3 (C2/m) -0.281, +2230
Li2Sn5 (P4/mbm) -0.199, +2278
LiSn2 (P4/mmm) -0.220, +2321
Li3Pd (Fm-3m) -0.265, +2322
Li3Pd (I4/mmm) -0.265, +2322
LiSn2 (C2/m) -0.200, +2340
Li2Sn3 (P4/mmm) -0.275, +2354
Li3Sn5 (Cmmm) -0.229, +2367
LiSn (P2/m) -0.353, +2407
Li3Sn4 (R-3m) -0.259, +2408
LiSn (I41/amd) -0.350, +2411
LiSn (C2/m) -0.343, +2417
LiSn (Pm-3m) -0.333, +2428
Li4Sn5 (C2/m) -0.253, +2434
Li7Pd2 (P-3m1) -0.233, +2447
Li5Sn4 (C2/m) -0.349, +2486
Li4Sn3 (Immm) -0.367, +2488
Li15Pd4 (I-43d) -0.230, +2489
Li3Sn2 (Cmcm) -0.383, +2510
Li5Sn3 (I4/mmm) -0.381, +2545
Li2Sn (Cmcm) -0.423, +2558
Li4Pd (I4/m) -0.189, +2565
Li11Sn6 (Cmcm) -0.377, +2578
Li7Sn3 (P21/m) -0.436, +2589
Li9Sn4 (P63/mmc) -0.411, +2604
Li5Sn2 (R-3m) -0.438, +2606
Li13Sn5 (P-3m1) -0.441, +2614
Li2Sn (R-3m) -0.362, +2619
Li8Sn3 (R-3m) -0.440, +2622
Li13Pd3 (Amm2) -0.170, +2626
Li3Sn (R-3m) -0.431, +2660
Li3Sn (Fm-3m) -0.411, +2680
Li13Sn4 (Pbam) -0.411, +2700
Li5Pd (C2/m) -0.165, +2701
Li7Sn2 (P-3m1) -0.413, +2715
Li7Sn2 (Cmmm) -0.411, +2717
Li15Sn4 (I-43d) -0.406, +2737
Li7Sn2 (Pbam) -0.386, +2742
Li4Sn (R-3m) -0.383, +2775
Li17Sn4 (F-43m) -0.390, +2780
Li6Pd (R-3m) -0.137, +2808
Li13Pd2 (P-1) -0.122, +2855
Li7Pd (R-3m) -0.114, +2891
Li5Sn (P6/mmm) -0.309, +2893
Li8Pd (I4/mmm) -0.103, +2948
Li7Sn (Fmmm) -0.228, +3029
Li8Sn (I4/mmm) -0.173, +3102
Li15Pd (P-6m2) -0.044, +3169
Li15Sn (P-6m2) -0.090, +3249
Li (P63/mmc) 0.000, +3422
Li (R-3m) 0.000, +3422
Li (Fm-3m) 0.001, +3422
Li (Im-3m) 0.002, +3424

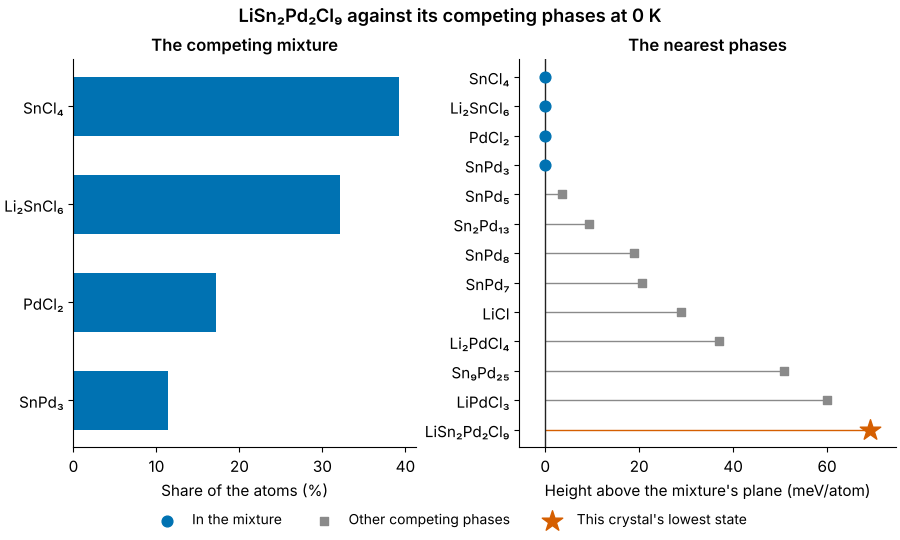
At 0 K the lowest state of LiSn2Pd2Cl9 lies 69.1 meV/atom above the lowest mixture of the competing phases that were tried, which by shares of the atoms is 39% SnCl4, 32% Li2SnCl6, 17% PdCl2 and 11% SnPd3. On the right, the lowest form of each nearby phase is set against a plane through the mixture's energies.

## The polymorphs against temperature

A polymorph is one ordered structure, or one framework with all its orderings, and states of nearly the same structure count as one. Its free energy is its static energy, with the free energy of its own orderings if it has any, plus harmonic vibrations, which for a framework are interpolated between those of up to three orderings. The symmetry copies of a framework's lowest ordering don't count as entropy in it. Polymorphs don't mix: at each temperature the crystal takes the one of lowest free energy. The harmonic estimate flatters floppy frameworks, above all when hot, and knows nothing of melting. Orderings are worked out for only a few frameworks at most, so any other polymorph has no entropy of mixing, and its free energy is an upper bound.

Would LiSn2Pd2Cl9 split into other compounds? At each temperature in K, its lowest polymorph, that polymorph's free energy in meV per atom above the products', so that it splits where this is positive, and the reaction:
0 (static): S1, +69.1; 10 LiSn2Pd2Cl9 → 4 SnPd3 + 8 PdCl2 + 5 Li2SnCl6 + 11 SnCl4
100: S1, +68.5; 10 LiSn2Pd2Cl9 → 4 SnPd3 + 8 PdCl2 + 5 Li2SnCl6 + 11 SnCl4
200: S1, +68.0; 14 LiSn2Pd2Cl9 → 4 SnPd5 + 8 PdCl2 + 7 Li2SnCl6 + 17 SnCl4
300: S1, +67.7; 14 LiSn2Pd2Cl9 → 4 SnPd5 + 8 PdCl2 + 7 Li2SnCl6 + 17 SnCl4
450: S1, +96.1; 17 LiSn2Pd2Cl9 → 17 LiCl + 8 PdCl2 + 2 Sn2Pd13 + 30 SnCl4 (gas)
600: S1, +129.5; LiSn2Pd2Cl9 → LiCl + 2 Pd + 2 SnCl4 (gas)
750: S1, +164.8; LiSn2Pd2Cl9 → LiCl + 2 Pd + 2 SnCl4 (gas)
900: S1, +199.4; LiSn2Pd2Cl9 → LiCl + 2 Pd + 2 SnCl4 (gas)

In this potential, at 100 K LiSn2Pd2Cl9 is unstable, and would split into Li2SnCl6, PdCl2, SnCl4 and SnPd3; at 200 and 300 K it is unstable, and would split into Li2SnCl6, PdCl2, SnCl4 and SnPd5; at 450 K it is unstable, and would split into LiCl, PdCl2, Sn2Pd13 and SnCl4 gas; at 600, 750 and 900 K it is unstable, and would split into LiCl, Pd and SnCl4 gas. The products are the lowest mixture of the competing phases at each temperature, as ordered harmonic solids or ideal gases at 1 bar. There are no liquids, so a temperature at which a gas appears is rough. They form no solid solutions, which flatters a hot crystal. Nothing here says how fast it would split. Among the products at 0 K, Li2SnCl6 and SnCl4 came from a known structure with an element swapped. SnCl4 had over 1% of imaginary modes in a small supercell, which were counted as real, so the products' free energy is rough.

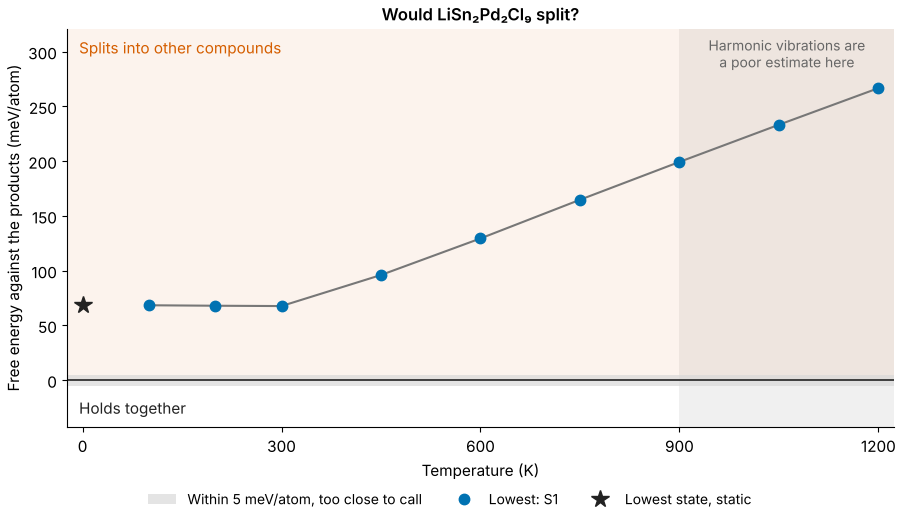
The free energy of the lowest polymorph against the lowest products at each temperature, in the learned potential with harmonic vibrations on both sides. It lies at +67.7 meV/atom at 300 K and +199.4 at 900 K. The products are Li2SnCl6, PdCl2, SnCl4 and SnPd5 at 300 K, and LiCl, Pd and SnCl4 gas at 900 K. They form no solid solutions, and nothing is allowed to melt.
